# The orderings of Zn4Cu5Si2 on framework F1

Zn4Cu5Si2 is treated as an alloy, with no charges. This lists ways in which its elements can be arranged on one framework, each relaxed, atoms and cell together. These energies come from a learned interatomic potential, not from DFT, and are for static structures at zero pressure.

Framework F1 was taken from state S1. In its cell of 44 atoms, Si, Cu and Zn share sites, which gives 1295193371835332970 arrangements. With the shared sites taken as alike it has space group P2/m, and 16 symmetry operations map the cell on itself. 3793 distinct ones were relaxed. A lattice cluster expansion proposed most of them, by importance sampling, but every energy is the potential's own. In 262 the atoms left the framework as they relaxed.

The mean cell, in Å and degrees: a 8.153, b 8.137, c 10.249, α 70.3, β 69.6, γ 98.0
Every site is shared.
The shared sites:
1 0.637 0.474 0.392
2 0.218 0.460 0.322
3 0.868 0.030 0.607
4 0.782 0.543 0.676
5 0.091 0.381 0.027
6 0.659 0.366 0.973
7 0.409 0.117 0.975
8 0.341 0.631 0.027
9 0.511 0.948 0.792
10 0.876 0.375 0.501
11 0.988 0.553 0.206
12 0.810 0.784 0.151
13 0.687 0.712 0.849
14 0.938 0.969 0.844
15 0.756 0.198 0.793
16 0.562 0.535 0.150
17 0.741 0.301 0.205
18 0.529 0.295 0.675
19 0.122 0.281 0.605
20 0.883 0.724 0.392
21 0.971 0.210 0.324
22 0.623 0.127 0.501
23 0.134 0.973 0.393
24 0.720 0.961 0.324
25 0.368 0.530 0.610
26 0.281 0.040 0.677
27 0.588 0.882 0.027
28 0.161 0.867 0.972
29 0.912 0.615 0.972
30 0.838 0.131 0.026
31 0.011 0.446 0.792
32 0.373 0.871 0.503
33 0.487 0.052 0.211
34 0.313 0.286 0.152
35 0.186 0.213 0.851
36 0.439 0.465 0.849
37 0.261 0.697 0.794
38 0.062 0.033 0.151
39 0.238 0.801 0.207
40 0.030 0.789 0.679
41 0.619 0.779 0.606
42 0.380 0.222 0.393
43 0.470 0.705 0.325
44 0.124 0.625 0.500

Each line gives the elements on the shared sites in that order, the space group before relaxing if it isn't P1, the number of arrangements that symmetry makes the same as this one, the relaxed volume in Å³/atom, and the energy in meV per atom above the lowest state of Zn4Cu5Si2 that the search found. These are the 100 lowest of the 3793, in no order.

Si Si Si Si Zn Zn Zn Zn Cu Cu Cu Cu Cu Cu Cu Cu Cu Zn Zn Zn Cu Cu Si Si Si Si Zn Zn Zn Zn Zn Cu Cu Cu Cu Cu Cu Zn Cu Cu Zn Zn Zn Cu, ×16, 12.91, +13.9
Zn Zn Zn Zn Zn Zn Zn Zn Cu Cu Cu Cu Cu Cu Cu Cu Cu Si Si Zn Si Cu Zn Zn Zn Cu Zn Si Zn Zn Cu Cu Cu Cu Zn Cu Cu Cu Cu Si Si Si Si Cu, ×16, 12.91, +13.2
Zn Zn Zn Zn Zn Zn Zn Zn Cu Cu Cu Cu Cu Cu Cu Cu Cu Si Si Si Si Cu Zn Cu Zn Zn Zn Zn Zn Zn Cu Cu Zn Cu Cu Cu Cu Cu Cu Si Si Si Si Cu, ×16, 12.93, +7.6
Zn Zn Zn Zn Zn Zn Zn Zn Cu Cu Cu Cu Cu Cu Cu Zn Cu Si Si Si Si Cu Zn Zn Cu Zn Zn Zn Zn Zn Cu Cu Cu Cu Cu Cu Cu Cu Cu Si Si Si Si Cu, ×16, 12.95, +7.9
Si Zn Si Si Zn Zn Zn Si Cu Cu Cu Cu Cu Cu Cu Cu Cu Zn Zn Zn Zn Cu Si Si Si Si Zn Zn Zn Zn Cu Cu Cu Cu Cu Cu Cu Cu Cu Zn Zn Zn Zn Cu, Cm, ×8, 12.93, +6.1
Zn Zn Zn Cu Zn Zn Zn Zn Cu Cu Cu Cu Zn Cu Cu Cu Cu Si Si Si Si Cu Zn Zn Cu Zn Zn Zn Zn Zn Cu Cu Cu Cu Cu Cu Cu Cu Zn Si Si Si Si Cu, ×16, 12.92, +13.9
Zn Zn Cu Zn Zn Zn Zn Zn Cu Zn Cu Cu Cu Zn Cu Cu Cu Si Si Si Si Cu Zn Zn Zn Cu Zn Zn Zn Zn Cu Cu Cu Cu Cu Cu Cu Cu Cu Si Si Si Si Cu, ×16, 12.97, +14.1
Zn Zn Zn Zn Zn Zn Zn Zn Cu Cu Cu Cu Cu Cu Cu Cu Cu Si Si Si Si Cu Zn Zn Zn Zn Zn Zn Zn Si Cu Cu Cu Cu Cu Cu Cu Cu Cu Si Zn Si Si Cu, ×8, 12.92, +11.3
Zn Zn Zn Zn Zn Zn Zn Cu Cu Cu Cu Zn Cu Cu Cu Cu Cu Si Si Si Si Cu Zn Zn Zn Zn Zn Zn Zn Zn Cu Cu Cu Cu Cu Cu Cu Cu Cu Si Si Si Si Cu, ×16, 12.97, +12.3
Zn Zn Zn Zn Zn Zn Zn Zn Cu Cu Cu Cu Cu Cu Cu Cu Cu Si Si Si Si Cu Zn Zn Zn Zn Zn Zn Zn Zn Cu Cu Cu Cu Cu Cu Cu Cu Cu Si Si Si Si Cu, P2/m, ×2, 12.95, 0.0
Zn Zn Zn Zn Zn Zn Zn Zn Cu Cu Cu Cu Cu Cu Cu Cu Cu Si Si Si Si Cu Zn Zn Zn Cu Zn Zn Zn Zn Cu Zn Cu Cu Cu Cu Cu Cu Cu Si Si Si Si Cu, ×16, 12.96, +9.6
Zn Zn Zn Zn Zn Cu Zn Zn Cu Cu Cu Cu Zn Cu Cu Cu Cu Si Si Si Si Cu Zn Zn Zn Zn Zn Zn Zn Zn Cu Cu Cu Cu Cu Cu Cu Cu Cu Si Si Si Si Cu, ×16, 12.97, +10.5
Zn Zn Zn Zn Zn Zn Zn Zn Cu Cu Cu Cu Cu Cu Cu Cu Cu Si Si Zn Si Cu Zn Zn Zn Zn Zn Zn Si Zn Cu Cu Cu Cu Cu Cu Cu Cu Cu Si Si Si Si Cu, ×16, 12.92, +10.9
Si Si Si Si Si Zn Zn Zn Cu Cu Cu Cu Cu Cu Cu Cu Cu Zn Zn Zn Zn Cu Si Si Zn Si Zn Zn Zn Zn Cu Cu Cu Cu Cu Cu Cu Cu Cu Zn Zn Zn Zn Cu, Cm, ×8, 12.92, +6.3
Zn Zn Cu Cu Zn Zn Zn Zn Cu Cu Cu Cu Zn Cu Cu Cu Cu Si Si Si Si Cu Zn Zn Zn Zn Zn Zn Zn Zn Cu Cu Cu Cu Cu Zn Cu Cu Cu Si Si Si Si Cu, ×16, 12.93, +12.2
Zn Zn Zn Zn Zn Zn Zn Zn Cu Cu Cu Cu Cu Cu Cu Cu Cu Si Si Si Si Cu Zn Zn Cu Zn Zn Zn Zn Zn Cu Cu Cu Cu Cu Cu Cu Cu Zn Si Si Si Si Cu, ×16, 12.95, +8.2
Zn Zn Zn Zn Zn Zn Zn Zn Cu Cu Cu Cu Zn Cu Cu Cu Cu Si Si Si Si Cu Zn Zn Zn Zn Cu Zn Zn Zn Cu Cu Cu Cu Cu Cu Cu Cu Cu Si Si Si Si Cu, ×16, 12.96, +8.1
Zn Zn Zn Zn Zn Zn Zn Si Cu Cu Cu Cu Cu Cu Cu Cu Cu Si Si Si Si Cu Cu Zn Zn Zn Zn Zn Zn Zn Cu Cu Zn Cu Cu Cu Cu Cu Cu Si Zn Si Si Cu, ×16, 12.92, +13.7
Zn Zn Zn Cu Zn Zn Zn Zn Cu Cu Cu Cu Cu Cu Zn Cu Cu Si Si Si Si Cu Zn Zn Zn Cu Zn Zn Zn Zn Cu Cu Cu Cu Cu Zn Cu Cu Cu Si Si Si Si Cu, ×16, 12.92, +13.7
Zn Zn Zn Zn Zn Zn Zn Zn Cu Cu Cu Cu Cu Cu Cu Cu Cu Si Si Si Si Cu Zn Zn Zn Cu Zn Zn Zn Zn Cu Cu Cu Cu Cu Cu Cu Cu Cu Si Si Si Si Zn, ×16, 12.96, +10.2
Zn Zn Zn Zn Zn Zn Zn Zn Cu Cu Cu Cu Cu Cu Cu Cu Cu Si Si Si Si Cu Zn Zn Zn Cu Zn Zn Zn Zn Cu Cu Cu Zn Cu Cu Cu Cu Cu Si Si Si Si Cu, ×16, 12.93, +8.0
Zn Zn Zn Zn Zn Zn Zn Zn Cu Cu Cu Cu Cu Zn Cu Cu Cu Si Si Si Si Cu Zn Zn Zn Zn Zn Zn Cu Zn Cu Cu Cu Cu Cu Cu Cu Cu Cu Si Si Si Si Cu, ×16, 12.96, +8.9
Cu Zn Zn Zn Zn Zn Zn Zn Cu Cu Cu Cu Cu Cu Cu Cu Zn Si Si Si Si Cu Cu Zn Zn Zn Zn Zn Zn Zn Zn Cu Cu Cu Cu Cu Cu Cu Cu Si Si Si Si Cu, ×16, 12.94, +14.2
Zn Zn Zn Zn Zn Si Zn Zn Cu Cu Cu Cu Cu Cu Cu Cu Cu Si Si Si Si Cu Zn Zn Zn Zn Zn Zn Zn Zn Cu Cu Cu Cu Cu Cu Cu Cu Cu Si Zn Si Si Cu, Cm, ×8, 12.92, +9.7
Zn Zn Zn Zn Zn Zn Zn Zn Zn Cu Cu Cu Cu Cu Cu Cu Cu Si Si Si Si Cu Zn Zn Zn Zn Zn Cu Zn Zn Cu Cu Cu Cu Cu Cu Cu Cu Cu Si Si Si Si Cu, ×16, 12.97, +11.3
Cu Zn Zn Zn Zn Zn Zn Zn Cu Cu Cu Cu Cu Cu Cu Cu Cu Si Si Si Si Cu Zn Cu Zn Zn Zn Zn Zn Zn Cu Cu Zn Cu Cu Zn Cu Cu Cu Si Si Si Si Cu, ×16, 12.93, +14.1
Zn Zn Zn Zn Zn Cu Zn Zn Cu Cu Cu Cu Cu Cu Cu Cu Cu Si Si Si Si Cu Zn Zn Zn Zn Zn Zn Zn Zn Cu Cu Cu Zn Cu Cu Cu Cu Cu Si Si Si Si Cu, ×16, 12.97, +10.5
Zn Zn Zn Zn Zn Zn Zn Zn Cu Cu Cu Cu Cu Cu Cu Cu Cu Si Si Si Si Cu Zn Cu Zn Zn Zn Zn Zn Zn Cu Cu Cu Cu Cu Cu Cu Zn Cu Si Si Si Si Cu, ×16, 12.93, +7.0
Zn Cu Zn Zn Zn Zn Zn Zn Cu Cu Cu Cu Cu Cu Cu Cu Cu Si Si Si Si Cu Zn Zn Zn Zn Zn Zn Zn Zn Cu Cu Cu Cu Cu Cu Zn Cu Cu Si Si Si Si Cu, ×16, 12.94, +8.8
Zn Zn Zn Zn Zn Zn Si Zn Cu Cu Cu Cu Cu Cu Cu Cu Cu Si Si Si Si Cu Zn Zn Zn Cu Zn Zn Zn Zn Cu Cu Cu Cu Cu Cu Zn Cu Cu Si Zn Si Si Cu, ×16, 12.89, +13.9
Zn Zn Zn Zn Si Zn Si Zn Cu Cu Cu Cu Cu Cu Cu Cu Cu Zn Si Si Zn Cu Zn Zn Zn Zn Zn Zn Zn Zn Cu Cu Cu Cu Cu Cu Cu Cu Cu Si Si Si Si Cu, C2/m, ×4, 12.92, +9.5
Zn Zn Zn Zn Zn Zn Cu Zn Cu Cu Cu Cu Cu Zn Cu Cu Cu Si Si Si Si Cu Zn Zn Zn Zn Zn Zn Zn Zn Cu Cu Cu Cu Cu Cu Cu Cu Cu Si Si Si Si Cu, ×16, 12.97, +10.6
Zn Zn Zn Zn Zn Zn Zn Si Cu Cu Zn Cu Cu Cu Cu Cu Cu Si Si Zn Si Cu Zn Cu Zn Zn Zn Zn Zn Zn Cu Cu Cu Cu Cu Cu Cu Cu Cu Si Si Si Si Cu, ×16, 12.90, +12.9
Zn Zn Zn Zn Zn Zn Zn Cu Cu Cu Cu Cu Cu Cu Cu Cu Zn Si Si Si Si Cu Zn Zn Zn Zn Zn Zn Zn Zn Cu Cu Cu Cu Cu Cu Cu Cu Cu Si Si Si Si Cu, ×16, 12.97, +12.6
Zn Zn Zn Zn Cu Zn Zn Zn Cu Cu Cu Cu Cu Cu Cu Cu Cu Si Si Si Si Cu Zn Zn Zn Zn Zn Zn Zn Zn Zn Cu Cu Cu Cu Cu Cu Cu Cu Si Si Si Si Cu, ×16, 12.96, +8.9
Zn Zn Zn Zn Zn Cu Zn Zn Cu Cu Cu Cu Cu Cu Cu Cu Cu Si Si Si Si Cu Zn Zn Zn Zn Zn Zn Zn Zn Cu Cu Cu Cu Cu Cu Cu Cu Zn Si Si Si Si Cu, ×16, 12.97, +12.7
Zn Zn Zn Cu Zn Zn Zn Zn Cu Cu Cu Cu Zn Cu Cu Cu Cu Si Si Si Si Cu Zn Zn Zn Zn Zn Si Zn Zn Cu Cu Cu Cu Cu Cu Cu Cu Cu Si Zn Si Si Cu, ×16, 12.89, +13.2
Zn Zn Zn Cu Zn Zn Zn Zn Zn Cu Cu Cu Cu Cu Cu Cu Cu Si Si Si Si Cu Zn Zn Cu Zn Zn Zn Zn Zn Zn Cu Cu Cu Cu Cu Cu Cu Cu Si Si Si Si Cu, ×16, 12.92, +13.3
Zn Zn Zn Zn Zn Zn Zn Zn Cu Cu Zn Cu Cu Cu Cu Cu Cu Si Si Si Si Cu Cu Zn Zn Zn Zn Zn Zn Zn Cu Cu Cu Cu Cu Cu Cu Cu Cu Si Si Si Si Cu, ×16, 12.94, +7.6
Zn Cu Zn Cu Zn Zn Zn Zn Cu Cu Zn Cu Cu Zn Cu Cu Cu Si Si Si Si Cu Zn Zn Zn Zn Zn Zn Zn Zn Cu Cu Cu Cu Cu Cu Cu Cu Cu Si Si Si Si Cu, ×16, 12.91, +14.2
Zn Zn Zn Cu Zn Zn Zn Zn Cu Cu Cu Cu Zn Cu Cu Cu Cu Si Si Si Si Cu Cu Zn Zn Zn Zn Zn Zn Zn Zn Cu Cu Cu Cu Cu Cu Cu Cu Si Si Si Si Cu, ×16, 12.93, +13.4
Zn Zn Zn Zn Cu Zn Zn Zn Cu Cu Cu Cu Cu Cu Zn Cu Cu Si Si Si Si Cu Zn Zn Zn Zn Zn Zn Zn Zn Cu Cu Cu Cu Cu Cu Cu Cu Cu Si Si Si Si Cu, ×16, 12.96, +11.1
Zn Zn Zn Zn Zn Si Zn Zn Zn Cu Cu Cu Cu Cu Cu Cu Cu Si Si Si Si Cu Cu Zn Zn Zn Zn Zn Zn Zn Cu Cu Cu Cu Cu Cu Cu Cu Cu Si Zn Si Si Cu, ×16, 12.90, +13.7
Zn Zn Zn Zn Zn Zn Zn Zn Cu Cu Cu Cu Cu Cu Cu Cu Cu Si Si Si Si Cu Zn Cu Zn Cu Zn Zn Zn Zn Cu Cu Cu Cu Cu Cu Zn Zn Cu Si Si Si Si Cu, ×16, 12.91, +13.4
Zn Zn Cu Zn Zn Zn Zn Zn Zn Cu Cu Cu Cu Cu Cu Cu Cu Si Si Si Si Cu Zn Zn Zn Cu Zn Zn Zn Zn Cu Cu Cu Zn Cu Cu Cu Cu Cu Si Si Si Si Cu, ×16, 12.92, +14.1
Zn Zn Zn Cu Zn Zn Zn Zn Cu Cu Cu Cu Cu Cu Cu Cu Cu Si Si Si Si Cu Cu Zn Zn Zn Zn Zn Zn Zn Cu Cu Cu Cu Cu Zn Cu Cu Zn Si Si Si Si Cu, ×16, 12.92, +13.0
Zn Zn Cu Zn Zn Zn Zn Zn Cu Cu Cu Zn Cu Cu Cu Cu Cu Si Si Si Si Cu Zn Zn Zn Zn Zn Zn Zn Zn Cu Cu Cu Cu Cu Cu Cu Cu Cu Si Si Si Si Cu, ×16, 12.95, +8.2
Zn Zn Zn Zn Zn Zn Zn Zn Cu Cu Cu Cu Cu Cu Cu Cu Cu Si Si Zn Si Cu Zn Zn Zn Cu Zn Si Zn Zn Cu Cu Cu Cu Cu Cu Cu Cu Zn Si Si Si Si Cu, ×16, 12.90, +11.9
Zn Zn Zn Zn Cu Zn Zn Zn Cu Cu Cu Cu Cu Cu Cu Cu Cu Si Si Si Si Cu Zn Zn Cu Zn Zn Zn Zn Zn Zn Cu Cu Zn Cu Cu Cu Cu Cu Si Si Si Si Cu, ×16, 12.95, +13.5
Zn Zn Zn Zn Zn Zn Zn Zn Cu Cu Cu Cu Cu Cu Cu Cu Cu Si Si Si Si Cu Zn Zn Zn Zn Zn Si Zn Zn Cu Cu Cu Cu Cu Cu Cu Cu Cu Si Zn Si Si Cu, ×8, 12.92, +8.9
Zn Zn Zn Zn Zn Zn Zn Zn Cu Cu Cu Cu Cu Cu Zn Cu Cu Si Si Si Si Cu Cu Zn Zn Zn Zn Zn Zn Zn Cu Cu Cu Cu Cu Cu Cu Cu Cu Si Si Si Si Cu, ×16, 12.95, +8.4
Cu Zn Zn Zn Zn Zn Zn Zn Cu Cu Cu Cu Cu Cu Cu Cu Zn Si Si Si Si Cu Zn Zn Zn Zn Zn Zn Zn Zn Cu Cu Cu Cu Cu Cu Cu Cu Cu Si Si Si Si Cu, ×16, 12.94, +7.1
Zn Zn Zn Zn Zn Zn Zn Zn Cu Cu Cu Cu Cu Cu Cu Cu Cu Si Si Si Zn Cu Zn Zn Zn Zn Zn Zn Zn Si Cu Cu Cu Cu Cu Cu Cu Cu Cu Si Si Si Si Cu, ×16, 12.94, +10.4
Zn Cu Zn Zn Zn Zn Zn Zn Cu Cu Cu Cu Cu Cu Zn Cu Cu Si Si Si Si Cu Zn Zn Zn Zn Zn Zn Zn Zn Cu Cu Cu Cu Cu Cu Cu Cu Cu Si Si Si Si Cu, ×16, 12.93, +8.0
Zn Cu Zn Zn Zn Zn Zn Si Cu Cu Cu Cu Cu Cu Cu Cu Cu Si Si Si Si Cu Zn Zn Zn Zn Zn Zn Zn Zn Cu Cu Cu Cu Cu Cu Cu Zn Cu Si Zn Si Si Cu, ×16, 12.90, +13.4
Zn Zn Zn Cu Zn Zn Zn Zn Zn Cu Cu Cu Cu Cu Cu Cu Cu Si Si Si Si Cu Zn Zn Zn Zn Zn Zn Zn Zn Cu Cu Cu Cu Cu Cu Cu Cu Cu Si Si Si Si Cu, ×16, 12.93, +7.6
Zn Zn Zn Zn Zn Zn Zn Si Cu Cu Cu Cu Cu Cu Cu Cu Cu Si Si Si Si Cu Zn Cu Zn Zn Zn Zn Zn Zn Cu Cu Cu Cu Cu Cu Zn Cu Cu Si Zn Si Si Cu, ×16, 12.90, +12.4
Zn Cu Zn Zn Zn Zn Zn Zn Cu Cu Zn Zn Cu Cu Cu Cu Cu Si Si Si Si Cu Zn Cu Zn Zn Zn Zn Zn Zn Cu Cu Cu Cu Cu Cu Cu Cu Cu Si Si Si Si Cu, ×16, 12.92, +13.7
Zn Zn Zn Zn Zn Si Zn Zn Cu Cu Cu Cu Cu Cu Cu Cu Cu Si Si Si Si Cu Cu Zn Zn Zn Zn Zn Zn Zn Cu Cu Cu Cu Cu Cu Zn Cu Cu Si Zn Si Si Cu, ×16, 12.90, +13.5
Zn Zn Zn Zn Zn Zn Zn Zn Cu Cu Cu Cu Cu Cu Cu Cu Cu Si Si Si Si Cu Cu Zn Cu Zn Zn Zn Zn Zn Zn Cu Zn Cu Cu Cu Cu Cu Cu Si Si Si Si Cu, P-1, ×8, 12.93, +12.8
Zn Zn Zn Zn Zn Zn Zn Zn Cu Cu Cu Cu Cu Cu Cu Cu Cu Si Si Si Si Cu Zn Zn Zn Zn Cu Zn Zn Zn Cu Cu Zn Cu Cu Cu Cu Cu Cu Si Si Si Si Cu, ×16, 12.96, +9.9
Zn Zn Zn Zn Cu Zn Zn Zn Cu Cu Cu Cu Cu Cu Cu Cu Cu Si Si Si Si Cu Zn Zn Zn Zn Zn Zn Zn Zn Cu Zn Cu Cu Cu Cu Cu Cu Cu Si Si Si Si Cu, ×16, 12.99, +12.9
Si Si Si Si Zn Si Zn Zn Cu Cu Cu Cu Cu Cu Cu Cu Cu Zn Zn Zn Zn Cu Si Si Zn Si Zn Zn Zn Zn Cu Cu Cu Cu Cu Cu Zn Cu Cu Zn Cu Zn Zn Cu, ×16, 12.90, +13.3
Zn Zn Zn Zn Zn Zn Zn Zn Cu Cu Cu Cu Cu Cu Cu Cu Cu Si Si Zn Si Cu Zn Zn Zn Zn Si Zn Zn Zn Cu Cu Cu Cu Cu Cu Cu Cu Cu Si Si Si Si Cu, ×16, 12.93, +10.3
Zn Zn Zn Zn Zn Zn Zn Zn Cu Cu Cu Cu Cu Cu Cu Cu Cu Si Si Si Si Cu Zn Cu Zn Zn Zn Zn Zn Zn Cu Cu Cu Cu Zn Cu Cu Cu Cu Si Si Si Si Cu, ×16, 12.93, +8.3
Zn Zn Zn Zn Zn Zn Zn Zn Cu Cu Cu Cu Cu Cu Cu Cu Cu Si Si Zn Si Cu Zn Zn Zn Cu Zn Si Zn Zn Cu Cu Zn Cu Cu Cu Cu Cu Cu Si Si Si Si Cu, ×16, 12.90, +13.5
Zn Zn Zn Zn Zn Si Zn Zn Cu Cu Cu Cu Cu Cu Cu Cu Cu Si Si Si Si Cu Zn Zn Zn Zn Zn Zn Zn Zn Cu Cu Cu Cu Cu Cu Cu Cu Cu Si Si Si Zn Cu, ×16, 12.93, +9.8
Zn Si Si Si Si Zn Zn Zn Cu Cu Zn Cu Cu Cu Cu Cu Cu Zn Zn Zn Zn Cu Si Si Si Si Zn Zn Zn Zn Cu Cu Cu Cu Cu Cu Cu Cu Cu Cu Zn Zn Zn Cu, ×16, 12.89, +12.8
Zn Cu Cu Zn Zn Zn Zn Zn Cu Cu Cu Cu Cu Zn Zn Cu Cu Si Si Si Si Cu Zn Zn Zn Zn Zn Zn Zn Zn Cu Cu Cu Cu Cu Cu Cu Cu Cu Si Si Si Si Cu, ×16, 12.93, +12.9
Si Si Si Si Zn Zn Zn Zn Cu Cu Cu Cu Cu Cu Cu Cu Cu Zn Zn Zn Zn Cu Si Si Zn Si Zn Zn Zn Zn Cu Cu Cu Cu Cu Cu Cu Cu Cu Zn Zn Zn Si Cu, Cm, ×8, 12.94, +13.5
Zn Zn Cu Zn Zn Zn Zn Zn Cu Cu Cu Cu Cu Cu Cu Cu Cu Si Si Si Si Cu Zn Zn Zn Zn Zn Zn Zn Zn Cu Cu Cu Cu Cu Cu Cu Cu Cu Si Si Si Si Zn, ×16, 12.97, +10.0
Zn Zn Zn Zn Cu Zn Zn Zn Cu Zn Cu Cu Cu Cu Cu Cu Cu Si Si Si Si Cu Zn Zn Zn Zn Zn Zn Zn Zn Cu Cu Cu Cu Cu Cu Cu Cu Cu Si Si Si Si Cu, ×16, 12.99, +12.7
Zn Zn Zn Si Zn Zn Zn Zn Cu Cu Cu Cu Cu Cu Cu Cu Cu Si Si Si Si Cu Zn Zn Zn Zn Zn Zn Zn Zn Cu Cu Cu Cu Cu Cu Cu Cu Cu Si Zn Si Si Cu, Cm, ×8, 12.92, +12.9
Zn Zn Zn Zn Zn Zn Zn Zn Cu Cu Cu Cu Cu Cu Cu Cu Cu Si Si Si Si Cu Zn Cu Zn Cu Zn Zn Zn Zn Cu Cu Cu Cu Zn Cu Zn Cu Cu Si Si Si Si Cu, ×16, 12.91, +13.3
Zn Zn Zn Zn Zn Zn Zn Zn Cu Cu Cu Cu Cu Zn Cu Cu Cu Si Si Si Si Cu Zn Zn Cu Zn Zn Zn Zn Zn Cu Cu Cu Cu Cu Cu Cu Cu Cu Si Si Si Si Cu, ×16, 12.95, +8.0
Zn Zn Cu Zn Zn Zn Zn Zn Zn Cu Cu Cu Cu Cu Zn Cu Cu Si Si Si Si Cu Zn Zn Zn Cu Zn Zn Zn Zn Cu Cu Cu Cu Cu Cu Cu Cu Cu Si Si Si Si Cu, ×16, 12.93, +13.5
Zn Zn Cu Zn Zn Zn Zn Zn Cu Zn Cu Cu Cu Cu Cu Cu Cu Si Si Si Si Cu Zn Zn Zn Zn Zn Zn Zn Zn Cu Cu Cu Cu Cu Cu Cu Cu Cu Si Si Si Si Cu, ×16, 12.97, +9.1
Zn Zn Zn Zn Zn Zn Zn Cu Cu Cu Cu Cu Cu Cu Cu Cu Cu Si Si Si Si Cu Zn Zn Zn Zn Zn Zn Zn Zn Cu Cu Cu Cu Zn Cu Cu Cu Cu Si Si Si Si Cu, ×16, 12.97, +12.3
Zn Zn Zn Zn Zn Zn Zn Zn Cu Cu Cu Cu Cu Cu Cu Cu Cu Si Si Si Si Cu Zn Zn Zn Zn Zn Zn Cu Zn Cu Cu Cu Zn Cu Cu Cu Cu Cu Si Si Si Si Cu, ×16, 12.97, +10.4
Zn Zn Zn Cu Zn Si Zn Zn Cu Cu Zn Cu Cu Cu Cu Cu Cu Si Si Si Zn Cu Zn Zn Zn Zn Zn Zn Zn Zn Cu Cu Cu Cu Cu Cu Cu Cu Cu Si Si Si Si Cu, ×16, 12.90, +13.3
Zn Cu Zn Zn Zn Zn Zn Zn Cu Cu Cu Cu Cu Cu Zn Cu Cu Si Si Si Si Cu Zn Zn Cu Zn Zn Zn Zn Zn Cu Cu Cu Cu Zn Cu Cu Cu Cu Si Si Si Si Cu, ×16, 12.92, +13.2
Zn Zn Zn Zn Zn Zn Zn Si Cu Cu Cu Cu Cu Cu Cu Cu Cu Si Si Si Si Cu Cu Zn Zn Zn Zn Zn Zn Zn Cu Cu Cu Cu Cu Cu Zn Cu Cu Si Zn Si Si Cu, ×16, 12.91, +12.1
Zn Zn Zn Zn Zn Zn Cu Zn Cu Cu Cu Cu Cu Cu Cu Cu Cu Si Si Si Si Cu Zn Zn Zn Zn Zn Zn Zn Zn Cu Cu Cu Cu Cu Cu Zn Cu Cu Si Si Si Si Cu, ×16, 12.96, +11.1
Zn Zn Zn Zn Zn Zn Zn Zn Cu Cu Cu Cu Cu Cu Cu Zn Cu Si Si Si Si Cu Zn Cu Zn Zn Zn Zn Zn Zn Cu Cu Cu Cu Cu Cu Cu Cu Cu Si Si Si Si Cu, ×16, 12.93, +8.3
Zn Zn Zn Cu Zn Zn Zn Zn Cu Cu Cu Cu Cu Cu Cu Cu Cu Si Si Si Si Cu Zn Cu Zn Zn Zn Zn Zn Zn Zn Cu Cu Cu Cu Zn Cu Cu Cu Si Si Si Si Cu, ×16, 12.92, +13.8
Zn Zn Zn Zn Zn Zn Si Zn Cu Cu Cu Cu Cu Cu Cu Cu Cu Si Si Si Si Cu Cu Zn Zn Zn Zn Zn Zn Zn Cu Cu Cu Cu Cu Cu Zn Cu Cu Si Zn Si Si Cu, ×16, 12.90, +13.4
Zn Zn Zn Zn Zn Zn Zn Zn Cu Cu Cu Cu Cu Cu Cu Cu Cu Si Si Si Zn Cu Zn Zn Zn Zn Si Zn Zn Zn Cu Cu Cu Cu Cu Cu Cu Cu Cu Si Si Si Si Cu, Cm, ×8, 12.94, +11.7
Zn Zn Zn Zn Zn Si Zn Zn Cu Cu Cu Cu Cu Cu Cu Cu Cu Si Si Zn Si Cu Zn Zn Zn Zn Zn Si Zn Zn Cu Cu Cu Cu Cu Cu Cu Cu Cu Si Si Zn Si Cu, Pm, ×4, 12.89, +14.1
Zn Zn Zn Zn Zn Cu Zn Zn Cu Cu Cu Cu Cu Cu Cu Cu Zn Si Si Si Si Cu Zn Zn Zn Zn Zn Zn Zn Zn Cu Cu Cu Cu Cu Cu Cu Cu Cu Si Si Si Si Cu, ×16, 12.97, +11.3
Zn Zn Zn Zn Zn Si Zn Si Cu Cu Cu Cu Cu Cu Cu Cu Cu Si Si Si Si Cu Zn Zn Zn Zn Zn Zn Zn Zn Cu Cu Cu Cu Cu Cu Cu Cu Cu Si Zn Zn Si Cu, C2/m, ×4, 12.90, +11.5
Zn Cu Zn Zn Zn Zn Zn Si Cu Cu Zn Cu Cu Cu Cu Cu Cu Si Si Zn Si Cu Zn Zn Zn Zn Zn Zn Zn Zn Cu Cu Cu Cu Cu Cu Cu Cu Cu Si Si Si Si Cu, ×16, 12.89, +12.5
Cu Zn Zn Zn Zn Zn Zn Zn Cu Cu Zn Zn Cu Cu Cu Cu Cu Si Si Si Si Cu Zn Zn Zn Cu Zn Zn Zn Zn Cu Cu Cu Cu Cu Cu Cu Cu Cu Si Si Si Si Cu, ×16, 12.93, +14.1
Zn Cu Zn Cu Zn Zn Zn Zn Zn Cu Cu Cu Cu Cu Cu Zn Cu Si Si Si Si Cu Zn Zn Zn Zn Zn Zn Zn Zn Cu Cu Cu Cu Cu Cu Cu Cu Cu Si Si Si Si Cu, ×16, 12.91, +14.2
Zn Zn Zn Zn Zn Zn Zn Zn Cu Cu Cu Cu Cu Cu Zn Cu Cu Si Si Si Si Cu Zn Cu Cu Zn Zn Zn Zn Zn Cu Cu Zn Cu Cu Cu Cu Cu Cu Si Si Si Si Cu, ×16, 12.92, +14.3
Zn Zn Zn Zn Zn Zn Zn Zn Zn Cu Cu Cu Cu Cu Cu Cu Cu Si Si Si Si Cu Zn Zn Cu Cu Zn Zn Zn Zn Cu Cu Cu Cu Cu Cu Zn Cu Cu Si Si Si Si Cu, ×16, 12.92, +12.9
Zn Zn Zn Cu Zn Si Zn Zn Cu Cu Cu Cu Cu Cu Cu Cu Cu Si Si Si Si Cu Zn Zn Zn Zn Zn Zn Zn Zn Cu Cu Cu Zn Cu Cu Cu Cu Cu Si Si Zn Si Cu, ×16, 12.90, +12.8
Si Si Si Zn Zn Si Zn Zn Cu Cu Cu Cu Cu Cu Cu Cu Cu Zn Zn Zn Zn Cu Zn Si Si Si Si Zn Zn Zn Cu Cu Cu Cu Cu Cu Cu Cu Cu Zn Zn Zn Zn Cu, ×16, 12.90, +13.6
Zn Zn Zn Zn Si Zn Zn Zn Cu Cu Cu Cu Cu Cu Cu Cu Cu Si Si Si Si Cu Zn Zn Zn Zn Zn Zn Zn Zn Cu Cu Cu Cu Cu Cu Cu Cu Cu Zn Si Si Si Cu, Cm, ×8, 12.93, +10.4
Zn Zn Cu Zn Zn Zn Zn Zn Cu Cu Cu Cu Zn Cu Cu Cu Cu Si Si Si Si Cu Zn Zn Zn Zn Zn Zn Zn Zn Cu Cu Cu Cu Cu Cu Cu Cu Cu Si Si Si Si Cu, ×16, 12.95, +6.6
Zn Zn Zn Zn Zn Si Zn Zn Zn Cu Cu Cu Cu Cu Cu Cu Cu Si Si Si Si Cu Zn Zn Zn Cu Zn Zn Zn Zn Cu Cu Cu Cu Cu Cu Cu Cu Cu Si Zn Si Si Cu, ×16, 12.89, +12.8

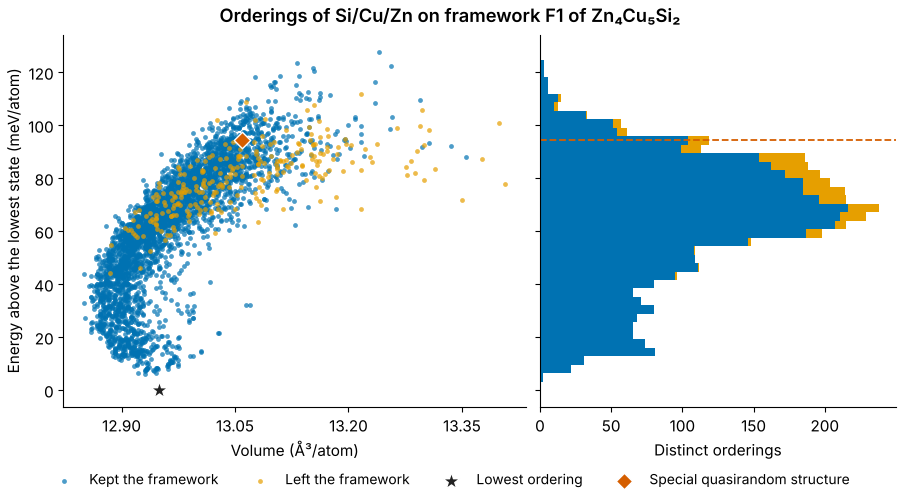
A sample of 3,793 orderings of Si/Cu/Zn in the 44-atom cell of framework F1, weighted towards low energies, lies from 0.0 to +127.8 meV/atom once relaxed. The special quasirandom structure lies at +94.4. In 262 the atoms left the framework.
